# The orderings of TiMn2Se4O2 on framework F2

The nominal charges in TiMn2Se4O2 are Ti +4, Mn +4, Se -2 and O -2. This lists ways in which its elements can be arranged on one framework, each relaxed, atoms and cell together. These energies come from a learned interatomic potential, not from DFT, and are for static structures at zero pressure.

Framework F2 was taken from state S4. In its cell of 54 atoms, Ti and Mn share sites, which gives 18564 arrangements. With the shared sites taken as alike it has space group P21, and 2 symmetry operations map the cell on itself. 555 distinct ones were relaxed. A lattice cluster expansion proposed most of them, by importance sampling, but every energy is the potential's own.

The mean cell, in Å and degrees: a 5.173, b 6.927, c 27.595, α 93.0, β 90.0, γ 90.0
Its other atoms, in fractional coordinates:
Se 0.306 0.307 0.882
Se 0.674 0.195 0.118
Se 0.659 0.113 0.904
Se 0.177 0.804 0.882
Se 0.316 0.385 0.096
Se 0.802 0.695 0.119
Se 0.819 0.614 0.904
Se 0.155 0.889 0.097
Se 0.299 0.990 0.552
Se 0.691 0.834 0.777
Se 0.653 0.772 0.570
Se 0.193 0.489 0.554
Se 0.328 0.043 0.763
Se 0.803 0.336 0.778
Se 0.826 0.278 0.567
Se 0.164 0.546 0.761
Se 0.308 0.663 0.222
Se 0.702 0.508 0.445
Se 0.659 0.454 0.239
Se 0.186 0.165 0.225
Se 0.328 0.719 0.432
Se 0.792 0.005 0.446
Se 0.825 0.958 0.238
Se 0.154 0.227 0.429
O 0.173 0.117 0.986
O 0.673 0.885 0.014
O 0.805 0.386 0.013
O 0.302 0.612 0.986
O 0.165 0.791 0.656
O 0.660 0.532 0.675
O 0.187 0.273 0.661
O 0.684 0.051 0.670
O 0.166 0.470 0.326
O 0.663 0.216 0.344
O 0.687 0.723 0.339
O 0.186 0.948 0.330
The shared sites:
1 0.587 0.606 0.033
2 0.386 0.893 0.968
3 0.478 0.930 0.169
4 0.981 0.072 0.832
5 0.088 0.393 0.968
6 0.887 0.107 0.033
7 0.512 0.290 0.695
8 0.520 0.798 0.679
9 0.501 0.572 0.830
10 0.990 0.750 0.501
11 0.015 0.034 0.636
12 0.020 0.525 0.651
13 0.518 0.967 0.362
14 0.518 0.477 0.350
15 0.491 0.250 0.498
16 0.001 0.426 0.169
17 0.013 0.711 0.303
18 0.025 0.204 0.322

Each line gives the elements on the shared sites in that order, the space group before relaxing if it isn't P1, the number of arrangements that symmetry makes the same as this one, the relaxed volume in Å³/atom, and the energy in meV per atom above the lowest state of TiMn2Se4O2 that the search found. These are the 100 lowest of the 555, in no order.

Mn Ti Mn Mn Mn Ti Ti Mn Mn Mn Mn Ti Ti Mn Mn Mn Ti Mn, ×2, 18.35, +7.9
Ti Ti Mn Mn Mn Mn Mn Ti Mn Mn Mn Ti Ti Mn Mn Mn Mn Ti, ×2, 18.32, +21.8
Ti Ti Mn Mn Ti Mn Ti Mn Mn Mn Ti Mn Mn Mn Mn Mn Ti Mn, ×2, 18.12, +45.7
Mn Ti Mn Mn Ti Mn Ti Mn Mn Mn Ti Mn Ti Ti Mn Mn Mn Mn, ×2, 18.23, +23.6
Mn Mn Mn Mn Ti Ti Mn Ti Mn Mn Ti Mn Ti Ti Mn Mn Mn Mn, ×2, 18.25, +22.4
Ti Mn Mn Mn Mn Ti Ti Ti Mn Mn Mn Mn Ti Mn Mn Mn Ti Mn, ×2, 18.24, +23.1
Ti Ti Mn Mn Mn Mn Mn Mn Mn Mn Mn Ti Ti Mn Ti Mn Ti Mn, ×2, 18.33, +48.3
Mn Ti Mn Mn Mn Ti Mn Ti Mn Mn Ti Mn Ti Ti Mn Mn Mn Mn, ×2, 18.34, +19.2
Mn Mn Mn Ti Ti Mn Ti Mn Mn Mn Ti Mn Ti Mn Mn Mn Ti Mn, ×2, 18.18, +46.1
Ti Ti Mn Mn Mn Mn Ti Mn Mn Mn Mn Ti Ti Ti Mn Mn Mn Mn, ×2, 18.25, +22.5
Ti Mn Mn Mn Mn Ti Mn Ti Mn Mn Mn Ti Ti Ti Mn Mn Mn Mn, ×2, 18.31, +33.1
Mn Mn Mn Mn Ti Ti Ti Mn Mn Mn Mn Ti Ti Mn Mn Mn Ti Mn, ×2, 18.26, +10.8
Mn Mn Mn Mn Ti Ti Ti Mn Mn Mn Ti Mn Ti Mn Mn Mn Mn Ti, ×2, 18.26, +10.6
Ti Mn Mn Mn Mn Mn Ti Ti Mn Mn Ti Mn Ti Mn Mn Mn Ti Mn, ×2, 18.11, +48.8
Ti Mn Mn Mn Ti Mn Ti Ti Mn Mn Mn Mn Ti Mn Mn Mn Mn Ti, ×2, 18.34, +20.3
Mn Ti Mn Mn Mn Ti Mn Mn Mn Mn Mn Ti Ti Mn Ti Mn Ti Mn, ×2, 18.41, +45.4
Mn Ti Mn Ti Mn Ti Mn Mn Mn Mn Ti Mn Ti Mn Mn Mn Mn Ti, ×2, 18.43, +46.5
Ti Mn Ti Mn Ti Mn Ti Mn Mn Mn Ti Mn Mn Mn Mn Mn Ti Mn, ×2, 18.35, +42.7
Mn Mn Mn Mn Ti Ti Mn Ti Mn Mn Ti Mn Ti Mn Mn Mn Ti Mn, ×2, 18.26, +11.3
Mn Ti Mn Mn Ti Mn Ti Mn Mn Mn Ti Mn Ti Mn Mn Mn Ti Mn, ×2, 18.24, +12.2
Ti Mn Mn Mn Ti Mn Ti Mn Mn Mn Ti Mn Ti Mn Mn Mn Mn Ti, ×2, 18.35, +8.0
Mn Mn Mn Mn Ti Ti Mn Ti Mn Mn Mn Ti Ti Mn Mn Mn Mn Ti, ×2, 18.32, +21.5
Mn Ti Mn Mn Mn Ti Mn Ti Mn Mn Ti Mn Ti Mn Mn Mn Ti Mn, ×2, 18.35, +7.7
Ti Mn Mn Mn Mn Ti Mn Ti Mn Mn Mn Ti Ti Mn Mn Mn Ti Mn, ×2, 18.31, +23.1
Ti Mn Mn Mn Ti Mn Mn Mn Ti Mn Ti Mn Ti Mn Mn Mn Ti Mn, ×2, 18.42, +41.3
Ti Ti Mn Mn Mn Mn Ti Ti Mn Mn Mn Mn Ti Mn Mn Mn Mn Ti, ×2, 18.26, +22.9
Ti Mn Mn Mn Ti Mn Mn Ti Mn Mn Ti Mn Ti Ti Mn Mn Mn Mn, ×2, 18.34, +19.5
Mn Mn Mn Mn Ti Ti Ti Mn Mn Mn Mn Ti Ti Ti Mn Mn Mn Mn, ×2, 18.25, +21.9
Mn Mn Mn Mn Ti Ti Mn Ti Mn Mn Mn Ti Ti Mn Mn Mn Ti Mn, ×2, 18.29, +15.6
Ti Mn Mn Mn Ti Mn Ti Mn Mn Mn Ti Mn Ti Mn Mn Mn Ti Mn, P21, ×1, 18.32, +1.3
Mn Ti Mn Mn Ti Mn Ti Mn Mn Mn Ti Mn Ti Mn Mn Mn Mn Ti, ×2, 18.27, +18.4
Ti Mn Mn Mn Ti Mn Ti Mn Mn Ti Ti Mn Ti Mn Mn Mn Mn Mn, ×2, 18.36, +42.4
Ti Mn Mn Mn Ti Mn Ti Ti Mn Mn Mn Mn Ti Mn Mn Mn Ti Mn, ×2, 18.31, +13.7
Ti Mn Mn Mn Ti Ti Ti Mn Mn Mn Ti Mn Mn Mn Mn Mn Ti Mn, ×2, 18.12, +44.8
Mn Mn Mn Mn Ti Ti Ti Mn Mn Mn Ti Mn Ti Ti Mn Mn Mn Mn, ×2, 18.22, +15.8
Mn Ti Mn Mn Mn Ti Mn Mn Mn Mn Ti Ti Ti Mn Mn Mn Ti Mn, ×2, 18.31, +13.2
Ti Mn Mn Mn Ti Mn Mn Mn Ti Mn Ti Mn Ti Mn Mn Mn Mn Ti, ×2, 18.45, +48.0
Mn Ti Mn Mn Mn Ti Mn Ti Mn Mn Mn Ti Ti Mn Mn Mn Ti Mn, ×2, 18.38, +12.7
Ti Mn Mn Mn Ti Mn Mn Mn Mn Mn Ti Ti Ti Ti Mn Mn Mn Mn, P21, ×1, 18.30, +24.9
Ti Ti Mn Mn Mn Mn Ti Mn Mn Mn Mn Ti Ti Mn Mn Mn Mn Ti, ×2, 18.29, +17.9
Mn Ti Mn Mn Mn Ti Mn Ti Mn Mn Ti Mn Ti Mn Mn Mn Mn Ti, P21, ×1, 18.38, +14.1
Ti Mn Mn Ti Ti Mn Mn Mn Mn Mn Ti Mn Ti Mn Mn Mn Ti Mn, ×2, 18.40, +41.0
Ti Mn Mn Mn Ti Mn Ti Mn Ti Mn Mn Mn Ti Mn Mn Mn Ti Mn, ×2, 18.38, +41.3
Mn Ti Ti Mn Mn Ti Ti Mn Mn Mn Mn Ti Mn Mn Mn Mn Ti Mn, ×2, 18.39, +47.4
Ti Mn Mn Mn Ti Mn Ti Mn Mn Mn Ti Mn Ti Ti Mn Mn Mn Mn, ×2, 18.30, +13.2
Ti Mn Mn Ti Mn Mn Ti Mn Mn Mn Ti Mn Ti Mn Mn Mn Ti Mn, ×2, 18.26, +46.9
Mn Ti Mn Mn Mn Ti Ti Ti Mn Mn Mn Mn Ti Mn Mn Mn Ti Mn, ×2, 18.31, +13.4
Ti Ti Mn Mn Mn Mn Mn Ti Mn Mn Mn Ti Ti Mn Mn Mn Ti Mn, ×2, 18.29, +15.2
Mn Ti Mn Mn Mn Ti Ti Mn Mn Mn Ti Mn Ti Mn Mn Mn Ti Mn, P21, ×1, 18.32, +1.4
Ti Ti Mn Mn Mn Mn Mn Ti Mn Mn Ti Mn Ti Mn Mn Mn Mn Ti, ×2, 18.29, +17.5
Mn Ti Mn Mn Mn Ti Ti Mn Mn Mn Mn Ti Ti Mn Mn Mn Mn Ti, ×2, 18.39, +13.9
Mn Mn Mn Mn Ti Ti Ti Mn Mn Mn Ti Mn Ti Mn Mn Mn Ti Mn, ×2, 18.23, +4.4
Mn Ti Mn Mn Ti Mn Mn Ti Mn Mn Ti Mn Ti Mn Mn Mn Ti Mn, ×2, 18.26, +19.1
Ti Mn Mn Mn Ti Mn Mn Ti Mn Mn Mn Ti Ti Mn Mn Mn Ti Mn, ×2, 18.37, +13.2
Mn Mn Mn Mn Ti Ti Ti Mn Mn Mn Mn Ti Ti Mn Mn Mn Mn Ti, ×2, 18.29, +16.8
Ti Mn Mn Mn Ti Mn Mn Ti Mn Mn Ti Mn Ti Mn Mn Mn Mn Ti, P21, ×1, 18.39, +14.6
Ti Ti Mn Mn Mn Mn Ti Mn Mn Mn Ti Mn Ti Ti Mn Mn Mn Mn, ×2, 18.22, +16.0
Mn Mn Mn Mn Ti Ti Ti Ti Mn Mn Mn Mn Ti Mn Mn Mn Ti Mn, ×2, 18.22, +16.3
Ti Mn Mn Mn Ti Mn Mn Ti Mn Mn Ti Mn Mn Ti Mn Mn Mn Ti, ×2, 18.40, +19.6
Mn Mn Mn Mn Ti Ti Ti Mn Mn Mn Mn Ti Mn Ti Mn Mn Mn Ti, ×2, 18.32, +20.8
Ti Mn Mn Mn Ti Mn Mn Ti Mn Mn Mn Ti Mn Ti Mn Mn Ti Mn, ×2, 18.39, +19.3
Mn Mn Mn Mn Ti Ti Ti Mn Mn Mn Ti Mn Mn Ti Mn Mn Ti Mn, ×2, 18.25, +11.2
Ti Mn Mn Mn Ti Ti Ti Mn Mn Mn Ti Mn Ti Mn Mn Mn Mn Mn, ×2, 18.20, +45.3
Ti Mn Mn Mn Ti Mn Mn Mn Mn Mn Ti Ti Mn Ti Mn Mn Ti Mn, ×2, 18.34, +19.6
Mn Mn Mn Mn Ti Ti Ti Ti Mn Mn Mn Mn Mn Ti Mn Mn Ti Mn, ×2, 18.25, +22.3
Mn Ti Mn Mn Mn Ti Mn Ti Mn Mn Ti Mn Mn Mn Mn Mn Ti Ti, ×2, 18.34, +19.7
Mn Ti Mn Mn Mn Ti Ti Ti Mn Mn Mn Mn Mn Ti Mn Mn Ti Mn, ×2, 18.33, +19.2
Ti Mn Mn Mn Ti Mn Ti Mn Mn Mn Mn Ti Mn Mn Mn Mn Ti Ti, ×2, 18.33, +19.9
Mn Ti Mn Mn Mn Ti Ti Mn Mn Mn Mn Ti Mn Ti Mn Mn Mn Ti, ×2, 18.40, +18.5
Ti Mn Mn Mn Ti Mn Ti Mn Mn Ti Mn Mn Ti Mn Mn Mn Ti Mn, ×2, 18.41, +41.8
Ti Mn Mn Mn Ti Mn Ti Ti Mn Mn Ti Mn Ti Mn Mn Mn Mn Mn, ×2, 18.28, +46.7
Ti Mn Mn Mn Mn Ti Ti Mn Mn Mn Mn Ti Mn Ti Mn Mn Ti Mn, ×2, 18.29, +24.8
Ti Mn Mn Mn Ti Mn Ti Mn Mn Ti Ti Mn Mn Mn Mn Mn Ti Mn, ×2, 18.40, +40.9
Mn Ti Mn Mn Mn Ti Mn Mn Mn Mn Ti Ti Mn Ti Mn Mn Ti Mn, ×2, 18.34, +19.4
Mn Mn Mn Mn Ti Ti Ti Mn Mn Mn Mn Ti Mn Mn Mn Mn Ti Ti, ×2, 18.25, +21.7
Mn Ti Mn Mn Mn Ti Mn Ti Mn Mn Ti Mn Mn Ti Mn Mn Mn Ti, ×2, 18.41, +18.9
Ti Mn Mn Mn Mn Mn Ti Mn Mn Mn Ti Mn Ti Mn Mn Mn Ti Ti, ×2, 18.11, +48.0
Ti Ti Mn Mn Mn Mn Ti Mn Mn Mn Mn Ti Mn Ti Mn Mn Mn Ti, ×2, 18.32, +21.6
Mn Mn Mn Mn Ti Mn Ti Mn Mn Mn Ti Mn Ti Mn Mn Ti Ti Mn, ×2, 18.25, +46.1
Ti Mn Mn Mn Ti Mn Ti Mn Mn Mn Mn Mn Ti Ti Mn Mn Ti Mn, ×2, 18.29, +45.5
Ti Mn Mn Mn Ti Mn Ti Mn Mn Mn Ti Mn Mn Ti Mn Mn Ti Mn, ×2, 18.34, +8.1
Mn Mn Mn Mn Ti Ti Ti Mn Mn Ti Ti Mn Mn Mn Mn Mn Mn Ti, ×2, 18.42, +48.1
Ti Mn Mn Mn Mn Ti Mn Mn Mn Mn Ti Ti Mn Ti Mn Mn Ti Mn, ×2, 18.26, +29.7
Mn Ti Mn Mn Mn Ti Ti Mn Mn Mn Ti Mn Ti Mn Ti Mn Mn Mn, ×2, 18.39, +41.4
Mn Ti Mn Mn Ti Mn Mn Ti Mn Mn Ti Mn Mn Mn Mn Mn Ti Ti, ×2, 18.28, +29.9
Mn Mn Mn Mn Ti Ti Ti Mn Mn Mn Ti Mn Mn Mn Mn Mn Ti Ti, ×2, 18.22, +16.0
Ti Mn Mn Mn Ti Mn Mn Ti Mn Mn Mn Ti Mn Mn Mn Mn Ti Ti, ×2, 18.34, +24.8
Ti Ti Mn Mn Mn Mn Mn Mn Ti Mn Ti Mn Mn Ti Mn Mn Ti Mn, ×2, 18.36, +48.8
Mn Ti Mn Mn Mn Ti Ti Mn Mn Ti Mn Ti Mn Mn Mn Mn Ti Mn, ×2, 18.45, +47.0
Ti Ti Mn Mn Ti Mn Ti Mn Mn Mn Ti Mn Ti Mn Mn Mn Mn Mn, ×2, 18.18, +46.0
Ti Mn Mn Mn Mn Mn Ti Mn Mn Mn Ti Mn Ti Mn Mn Ti Ti Mn, ×2, 18.16, +46.8
Ti Mn Mn Mn Ti Mn Ti Mn Mn Mn Mn Ti Mn Ti Mn Mn Ti Mn, P21, ×1, 18.38, +14.4
Ti Mn Mn Mn Ti Mn Ti Mn Mn Mn Ti Mn Ti Mn Ti Mn Mn Mn, ×2, 18.39, +41.4
Ti Mn Mn Mn Ti Mn Mn Mn Mn Mn Ti Mn Ti Ti Mn Mn Ti Mn, ×2, 18.28, +45.2
Mn Ti Mn Mn Mn Ti Mn Ti Mn Mn Mn Ti Mn Mn Mn Mn Ti Ti, ×2, 18.36, +24.0
Mn Ti Mn Mn Mn Ti Mn Mn Mn Mn Ti Ti Mn Mn Mn Mn Ti Ti, ×2, 18.30, +24.2
Mn Mn Mn Mn Ti Ti Ti Mn Mn Mn Mn Ti Mn Ti Mn Mn Ti Mn, ×2, 18.28, +17.1
Ti Mn Mn Mn Ti Mn Mn Ti Mn Mn Ti Mn Mn Ti Mn Mn Ti Mn, ×2, 18.39, +14.5
Mn Ti Mn Mn Mn Ti Ti Mn Mn Mn Mn Ti Mn Ti Mn Mn Ti Mn, P21, ×1, 18.37, +13.9
Ti Mn Mn Mn Ti Mn Ti Mn Mn Mn Mn Mn Ti Mn Mn Mn Ti Ti, ×2, 18.27, +47.0

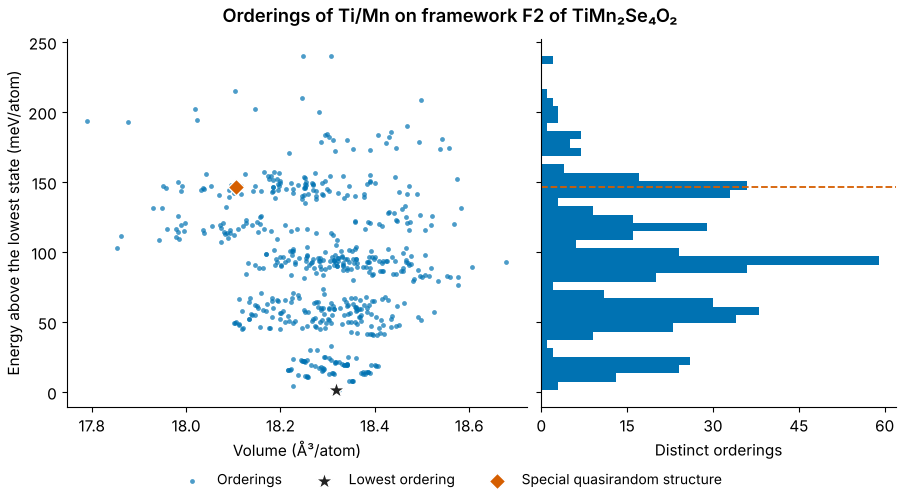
A sample of 555 orderings of Ti/Mn in the 54-atom cell of framework F2, weighted towards low energies, lies from +1.3 to +240.2 meV/atom once relaxed. The special quasirandom structure lies at +146.7.
